# Thermoelectric transport: Mn3Sn2SO9, polymorph S1

The bands are VASP's, in r²SCAN, with a Hubbard U where the polymorph has one.

The nominal charges in Mn3Sn2SO9 are Mn +4, Sn +4, S -2 and O -2.

## Thermoelectric transport in Mn3Sn2SO9 (S1)

The values are those of state S1, which stands for the polymorph. The bands, and any rates of scattering, are those of the calculation of the carriers.

### From the bands alone

The Seebeck coefficient S is the mean entropy that a carrier takes with it, over its charge. It depends on how the time between collisions changes with energy, and not on its size, so with few carriers, all of one kind, the bands nearly settle it. Rigid bands are filled to each doping. Two simple models show how much it hangs on the scattering: one time for all carriers, and a rate in proportion to the density of states, as sound waves give. σ/τ is the conductivity for each second of that one time. A mean S is tr(σS)/tr σ, in which each direction counts by its conductivity, so off-diagonal terms can put it outside the three entries shown. The second model's rate can turn the sign of S, which is that model's doing and no prediction. Where heat excites about as many carriers as the doping gives, electrons and holes cancel in S, which then hangs on the gap and on the ratio of their times.

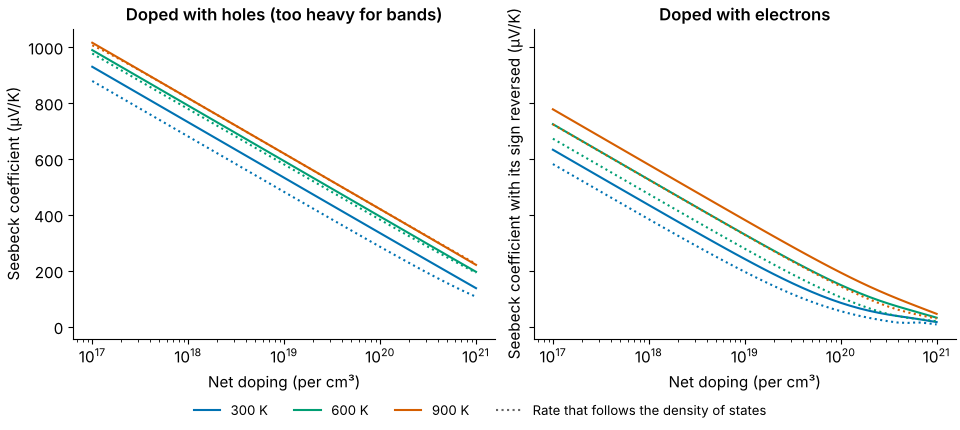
The Seebeck coefficient of Mn3Sn2SO9 (S1) from its bands alone, for grains side by side. Solid lines give every carrier the same time between collisions, and dotted ones a rate of scattering in proportion to the density of states. Where the carriers are too heavy for bands, the values are only formal.

With holes, which are too heavy for band transport, so that these are formal values, BoltzTraP2's sums give the following, with S in μV/K:

| T (K) | Net doping per cm³ | Fermi level into the band (eV) | S xx | S yy | S zz | Mean S | Mean S in the second model | σ/τ (S/(m s)) |
| --- | --- | --- | --- | --- | --- | --- | --- | --- |
| 300 | 10¹⁷ | −0.233 | +926 | +932 | +932 | +929 | +878 | 2.60×10¹⁴ |
| 300 | 3×10¹⁷ | −0.204 | +831 | +837 | +837 | +835 | +784 | 7.80×10¹⁴ |
| 300 | 10¹⁸ | −0.173 | +727 | +733 | +733 | +731 | +680 | 2.60×10¹⁵ |
| 300 | 3×10¹⁸ | −0.145 | +633 | +639 | +639 | +636 | +585 | 7.79×10¹⁵ |
| 300 | 10¹⁹ | −0.114 | +529 | +535 | +535 | +533 | +482 | 2.59×10¹⁶ |
| 300 | 3×10¹⁹ | −0.085 | +434 | +440 | +440 | +438 | +388 | 7.73×10¹⁶ |
| 300 | 10²⁰ | −0.053 | +331 | +337 | +337 | +334 | +286 | 2.53×10¹⁷ |
| 300 | 3×10²⁰ | −0.023 | +236 | +243 | +244 | +240 | +195 | 7.20×10¹⁷ |
| 300 | 10²¹ | +0.014 | +132 | +141 | +143 | +138 | +107 | 2.01×10¹⁸ |
| 600 | 10¹⁷ | −0.517 | +977 | +995 | +998 | +989 | +977 | 1.46×10¹⁴ |
| 600 | 3×10¹⁷ | −0.461 | +882 | +901 | +903 | +894 | +882 | 4.37×10¹⁴ |
| 600 | 10¹⁸ | −0.398 | +778 | +797 | +799 | +791 | +778 | 1.46×10¹⁵ |
| 600 | 3×10¹⁸ | −0.342 | +684 | +702 | +705 | +696 | +684 | 4.37×10¹⁵ |
| 600 | 10¹⁹ | −0.279 | +580 | +599 | +601 | +592 | +580 | 1.46×10¹⁶ |
| 600 | 3×10¹⁹ | −0.222 | +485 | +504 | +506 | +497 | +486 | 4.36×10¹⁶ |
| 600 | 10²⁰ | −0.159 | +381 | +400 | +403 | +394 | +383 | 1.44×10¹⁷ |
| 600 | 3×10²⁰ | −0.101 | +286 | +306 | +308 | +299 | +290 | 4.21×10¹⁷ |
| 600 | 10²¹ | −0.032 | +182 | +204 | +206 | +196 | +193 | 1.29×10¹⁸ |
| 900 | 10¹⁷ | −0.812 | +1001 | +1025 | +1025 | +1015 | +1006 | 1.08×10¹⁴ |
| 900 | 3×10¹⁷ | −0.727 | +907 | +931 | +930 | +921 | +920 | 3.23×10¹⁴ |
| 900 | 10¹⁸ | −0.633 | +803 | +827 | +826 | +817 | +817 | 1.08×10¹⁵ |
| 900 | 3×10¹⁸ | −0.548 | +709 | +732 | +732 | +723 | +722 | 3.23×10¹⁵ |
| 900 | 10¹⁹ | −0.455 | +605 | +629 | +628 | +619 | +619 | 1.08×10¹⁶ |
| 900 | 3×10¹⁹ | −0.369 | +510 | +534 | +533 | +524 | +524 | 3.22×10¹⁶ |
| 900 | 10²⁰ | −0.275 | +406 | +430 | +430 | +420 | +420 | 1.07×10¹⁷ |
| 900 | 3×10²⁰ | −0.188 | +311 | +335 | +335 | +325 | +326 | 3.15×10¹⁷ |
| 900 | 10²¹ | −0.088 | +206 | +232 | +230 | +221 | +224 | 9.89×10¹⁷ |

With four different tenths of the k-points left out of the fit, the mean S at 300 K and 10¹⁹ holes per cm³ is +533.2, +532.5, +533.1 and +532.3.

With electrons, BoltzTraP2's sums give the following, with S in μV/K:

| T (K) | Net doping per cm³ | Fermi level into the band (eV) | S xx | S yy | S zz | Mean S | Mean S in the second model | σ/τ (S/(m s)) |
| --- | --- | --- | --- | --- | --- | --- | --- | --- |
| 300 | 10¹⁷ | −0.125 | −631 | −633 | −633 | −633 | −581 | 4.59×10¹⁵ |
| 300 | 3×10¹⁷ | −0.097 | −537 | −539 | −538 | −538 | −487 | 1.38×10¹⁶ |
| 300 | 10¹⁸ | −0.065 | −434 | −436 | −435 | −435 | −384 | 4.59×10¹⁶ |
| 300 | 3×10¹⁸ | −0.035 | −340 | −342 | −341 | −341 | −292 | 1.38×10¹⁷ |
| 300 | 10¹⁹ | +0.001 | −241 | −243 | −242 | −242 | −196 | 4.57×10¹⁷ |
| 300 | 3×10¹⁹ | +0.043 | −157 | −159 | −158 | −158 | −119 | 1.36×10¹⁸ |
| 300 | 10²⁰ | +0.116 | −83 | −87 | −85 | −85 | −55 | 4.40×10¹⁸ |
| 300 | 3×10²⁰ | +0.239 | −37 | −47 | −45 | −44 | −20 | 1.22×10¹⁹ |
| 300 | 10²¹ | +0.483 | −16 | −21 | −9 | −16 | −8 | 3.23×10¹⁹ |
| 600 | 10¹⁷ | −0.306 | −718 | −727 | −724 | −724 | −672 | 4.42×10¹⁵ |
| 600 | 3×10¹⁷ | −0.249 | −624 | −632 | −629 | −629 | −578 | 1.32×10¹⁶ |
| 600 | 10¹⁸ | −0.187 | −520 | −529 | −526 | −526 | −474 | 4.41×10¹⁶ |
| 600 | 3×10¹⁸ | −0.129 | −426 | −434 | −432 | −432 | −380 | 1.32×10¹⁷ |
| 600 | 10¹⁹ | −0.063 | −323 | −332 | −329 | −329 | −279 | 4.40×10¹⁷ |
| 600 | 3×10¹⁹ | +0.003 | −233 | −242 | −239 | −239 | −190 | 1.31×10¹⁸ |
| 600 | 10²⁰ | +0.096 | −140 | −153 | −149 | −149 | −105 | 4.26×10¹⁸ |
| 600 | 3×10²⁰ | +0.227 | −70 | −90 | −85 | −85 | −47 | 1.19×10¹⁹ |
| 600 | 10²¹ | +0.479 | −28 | −41 | −18 | −32 | −19 | 3.14×10¹⁹ |
| 900 | 10¹⁷ | −0.509 | −766 | −783 | −776 | −777 | −724 | 4.20×10¹⁵ |
| 900 | 3×10¹⁷ | −0.424 | −671 | −688 | −682 | −683 | −629 | 1.26×10¹⁶ |
| 900 | 10¹⁸ | −0.330 | −567 | −585 | −578 | −579 | −525 | 4.20×10¹⁶ |
| 900 | 3×10¹⁸ | −0.244 | −473 | −490 | −484 | −485 | −431 | 1.26×10¹⁷ |
| 900 | 10¹⁹ | −0.148 | −370 | −388 | −381 | −382 | −328 | 4.19×10¹⁷ |
| 900 | 3×10¹⁹ | −0.056 | −277 | −295 | −288 | −289 | −237 | 1.25×10¹⁸ |
| 900 | 10²⁰ | +0.062 | −179 | −200 | −192 | −193 | −144 | 4.06×10¹⁸ |
| 900 | 3×10²⁰ | +0.208 | −100 | −125 | −113 | −117 | −74 | 1.14×10¹⁹ |
| 900 | 10²¹ | +0.474 | −37 | −58 | −27 | −46 | −29 | 3.03×10¹⁹ |

With four different tenths of the k-points left out of the fit, the mean S at 300 K and 10¹⁹ electrons per cm³ is −241.9, −242.0, −241.8 and −241.9.

### Limits

The error bar on a Seebeck coefficient from the bands alone is its largest change when a tenth of the k-points is left out of the fit. That covers the sampling alone, and not the functional or the model. U − J is 1.7 eV on Mn d, as fixed by matching HSE06's moment in this compound. The moments were started opposed, as in the lowest of the calculated orders, and the cell ended with 0.0 μB. That state is kept at every temperature. Any open shell's filling is the one in which the run settled, and wasn't compared with others. No power factor is given. Moments that heat has disordered would scatter the carriers and change their bands, which this calculation leaves out. The holes are so heavy that they may hop, and the Seebeck coefficient of a band then doesn't apply. The bands are taken as rigid, and as they are at 0 K. Whether the crystal can be doped so far, or survives these temperatures, isn't decided here.
